# The electronic properties of each polymorph of LiLaYGe3Se9Cl

The nominal charges in LiLaYGe3Se9Cl are Li +1, La +3, Y +3, Ge +4, Se -2 and Cl -1. A search with a learned interatomic potential found its low states, of which a few were chosen to stand for the rest. The states were relaxed in DFT (VASP 6.6.1, r²SCAN+rVV10, PAW, a cutoff of 600 eV, no spin-orbit coupling and no U), keeping their symmetry. They were picked by the potential's energies, as the lowest states of the close polymorphs and of some unlike ones, with samples of the orderings, so some low states are left out. The relaxations used a coarser k-mesh than the final energies and bands. A structure is given by its space group, its conventional cell in Å and degrees, and one atom of each site, with its Wyckoff position and fractional coordinates. Wave vectors and meshes refer to the primitive cell that was calculated, which isn't always the one printed. An atom's neighbours are those within 1.2 times the distance of its nearest, with each distance scaled by the two atoms' covalent radii, and any within the sum of those radii.

The states, with their space group (at a looser tolerance than in the listed structures), their energy in meV per atom above the lowest in DFT and in the learned potential, their volume in Å³/atom, and their r²SCAN+rVV10 gap in eV:
F1-1 (one ordering of polymorph F1), P1: 0.0, 0.0, 31.43, 0.72 (1.67 in the hybrid)
F1-4 (an ordering of polymorph F1), P1: +0.7, +0.7, 31.40, 0.76 (1.71 in the hybrid)
F2-1 (one ordering of polymorph F2), P1: +0.9, +0.5, 31.17, 0.68 (1.63 in the hybrid)
F2-4 (an ordering of polymorph F2), P1: +1.2, +0.8, 31.24, 0.74 (1.69 in the hybrid)
F3-1 (one ordering of polymorph F3), P1: +1.3, +1.3, 31.11, 0.72 (1.67 in the hybrid)
S14 (an ordered state), P1: +1.6, +2.1, 31.13, 0.73 (1.68 in the hybrid)
F3-5 (an ordering of polymorph F3), P1: +2.1, +2.2, 31.13, 0.76 (1.71 in the hybrid)
S19 (an ordered state), P1: +2.4, +2.7, 31.28, 0.73 (1.67 in the hybrid)
S23 (an ordered state), P1: +2.5, +3.0, 31.05, 0.76 (1.70 in the hybrid)
S33 (an ordered state), P1: +3.0, +3.2, 31.25, 0.78 (1.74 in the hybrid)
S35 (an ordered state of polymorph S14), P1: +3.0, +3.3, 31.26, 0.76 (1.71 in the hybrid)
S38 (an ordered state), P1: +3.0, +3.3, 31.08, 0.65 (1.59 in the hybrid)
F1-14 (an ordering of polymorph F1), P1: +3.2, +3.3, 31.23, 0.72 (1.67 in the hybrid)
F1-SQS (a special quasirandom structure of polymorph F1), P1: +3.5, +3.6, 31.28, 0.77 (1.72 in the hybrid)
S49 (an ordered state of polymorph S38), P1: +3.7, +3.8, 31.05, 0.67 (1.60 in the hybrid)
F3-17 (an ordering of polymorph F3), P1: +4.0, +4.8, 31.18, 0.76 (1.71 in the hybrid)
F2-15 (an ordering of polymorph F2), P1: +4.2, +4.0, 31.06, 0.68 (1.62 in the hybrid)
S93 (an ordered state of polymorph S38), P1: +4.5, +4.9, 31.03, 0.65 (1.58 in the hybrid)
F2-39 (an ordering of polymorph F2), P1: +6.9, +6.8, 31.03, 0.68 (1.63 in the hybrid)
F1-27 (an ordering of polymorph F1), P1: +7.1, +6.8, 31.19, 0.69 (1.63 in the hybrid)
F3-42 (an ordering of polymorph F3), P1: +7.6, +7.7, 31.23, 0.72 (1.66 in the hybrid)
S556 (an ordered state), P1: +8.8, +13.8, 26.64, 1.17 (2.08 in the hybrid)
S972 (an ordered state), P1: +16.5, +20.5, 26.68, 1.14 (2.08 in the hybrid)
S790 (an ordered state), P1: +17.4, +14.9, 30.65, 0.62 (1.53 in the hybrid)
S648 (an ordered state), P1: +17.6, +14.1, 30.62, 0.61 (1.52 in the hybrid)
S779 (an ordered state), P1: +17.6, +14.8, 30.49, 0.53 (1.40 in the hybrid), not fully relaxed
S898 (an ordered state), P1: +19.9, +16.7, 30.92, 0.68 (1.59 in the hybrid)
S800 (an ordered state), P1: +20.5, +15.0, 30.42, 0.45 (1.33 in the hybrid)
S925 (an ordered state of polymorph S915), P1: +21.2, +17.8, 30.66, 0.61 (1.52 in the hybrid)
The hybrid's share of exact exchange is 1/ε∞. For S14, S556, S925, S972, F1-14, F1-27, F1-4, S648, S800, F2-1, F2-15, F2-39, F2-4, S898, F3-1, F3-17, F3-42, F3-5, S779, S790, S35, S19, S23, S33, S38, S49 and S93 it was taken from another low structure's ε∞. Any other ordering takes its framework's.

The polymorphs in DFT, with the static energy of the lowest state calculated for each, in meV per atom above the lowest of all and then against the competing mixture:
F1: 0.0, +72.0
F2: +0.9, +72.9
F3: +1.3, +73.3
S14: +1.6, +73.7
S19: +2.4, +74.3
S23: +2.5, +74.5
S33: +3.0, +75.0
S38: +3.0, +75.0
S556: +8.8, +80.8
S972: +16.5, +88.5
S790: +17.4, +89.5
S648: +17.6, +89.6
S779: +17.6, +89.7
S898: +19.9, +92.0
S800: +20.5, +92.5
S915: +21.2, +93.2
In static DFT LiLaYGe3Se9Cl lies 72.0 meV/atom above LaY3Se6, GeSe2, LaCl3, LiCl and LiLa3GeSe7, which are DFT's lowest mixture of the solids that the potential put in a mixture at any temperature. With the potential's free energies shifted by DFT, the lowest polymorph with DFT and its free energy above the products in meV per atom are F1 at +71.5 at 100 K, F1 at +69.9 at 300 K, F1 at +68.7 at 450 K, F1 at +67.2 at 600 K and F1 at +64.1 at 900 K. On that basis, at 100, 300, 450, 600 and 900 K LiLaYGe3Se9Cl is unstable, and would split into GeSe2, LaCl3, LaY3Se6, LiCl and LiLa3GeSe7.

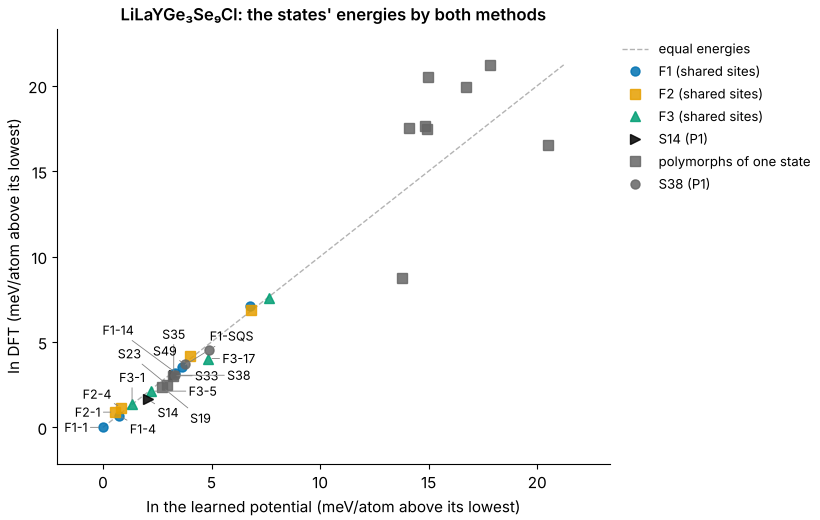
The static energies of the 29 states calculated in r²SCAN+rVV10 against the learned potential's, by polymorph. Both put F1-1 lowest. After a common shift the two differ by 2.0 meV/atom, as a root mean square.

## Each polymorph's properties

Each polymorph has its own properties, averaged over its own orderings and no others. An ordering's share is the potential's, for all the orderings that it stands for, times the Boltzmann factor of what DFT changes in the energy of its cell. Where one ordering's DFT energy is rough, its polymorph keeps the potential's shares, and DFT moves no weight. An error of 1 meV per atom in a large cell is several kT, so DFT's shares can fall on one ordering by chance, and the average under the potential's own shares follows in brackets. The spread is that over the orderings. The polymorphs' properties are for static structures, with no thermal expansion and no shift of the gap by vibrations.

Polymorph F1 at 100 K: F1-1 99%. That is 1.0 effective orderings, and DFT moved 0.2% of the weight.
volume: 31.43 Å³/atom, spread 0.00 (31.43)
r²SCAN+rVV10 gap: 0.724 eV, spread 0.003 (0.724)
r²SCAN+rVV10 direct gap: 0.733 eV, spread 0.004 (0.733)
gap in the hybrid: 1.671 eV, spread 0.004 (1.670)
mean inverse hole mass: 0.99 per electron mass, spread 0.00 (0.99)
mean inverse electron mass: 4.00 per electron mass, spread 0.01 (4.00)
framework's ε∞: 5.64

Polymorph F1 at 200 K: F1-1 92%, F1-4 8.0%. That is 1.2 effective orderings, and DFT moved 0.9% of the weight.
volume: 31.43 Å³/atom, spread 0.01 (31.43)
r²SCAN+rVV10 gap: 0.726 eV, spread 0.009 (0.726)
r²SCAN+rVV10 direct gap: 0.736 eV, spread 0.010 (0.736)
gap in the hybrid: 1.673 eV, spread 0.011 (1.673)
mean inverse hole mass: 0.99 per electron mass, spread 0.01 (0.99)
mean inverse electron mass: 4.00 per electron mass, spread 0.01 (4.00)
framework's ε∞: 5.64, over 92% of the weight

Polymorph F1 at 300 K: F1-1 84%, F1-4 15%. That is 1.4 effective orderings, and DFT moved 1.2% of the weight.
volume: 31.43 Å³/atom, spread 0.02 (31.43)
r²SCAN+rVV10 gap: 0.729 eV, spread 0.012 (0.728)
r²SCAN+rVV10 direct gap: 0.738 eV, spread 0.013 (0.738)
gap in the hybrid: 1.676 eV, spread 0.014 (1.676)
mean inverse hole mass: 1.00 per electron mass, spread 0.01 (1.00)
mean inverse electron mass: 4.01 per electron mass, spread 0.02 (4.01)
framework's ε∞: 5.64, over 84% of the weight

Polymorph F1 at 450 K: F1-1 74%, F1-4 20%, F1-14 5.9%. That is 1.7 effective orderings, and DFT moved 1.7% of the weight.
volume: 31.41 Å³/atom, spread 0.05 (31.42)
r²SCAN+rVV10 gap: 0.730 eV, spread 0.014 (0.730)
r²SCAN+rVV10 direct gap: 0.741 eV, spread 0.015 (0.740)
gap in the hybrid: 1.678 eV, spread 0.016 (1.678)
mean inverse hole mass: 1.00 per electron mass, spread 0.02 (1.00)
mean inverse electron mass: 4.02 per electron mass, spread 0.03 (4.01)
framework's ε∞: 5.64, over 74% of the weight

Polymorph F1 at 600 K: F1-1 63%, F1-4 22%, F1-14 16%. That is 2.2 effective orderings, and DFT moved 2.1% of the weight.
volume: 31.39 Å³/atom, spread 0.07 (31.40)
r²SCAN+rVV10 gap: 0.731 eV, spread 0.014 (0.731)
r²SCAN+rVV10 direct gap: 0.741 eV, spread 0.015 (0.741)
gap in the hybrid: 1.678 eV, spread 0.017 (1.678)
mean inverse hole mass: 0.99 per electron mass, spread 0.02 (0.99)
mean inverse electron mass: 4.03 per electron mass, spread 0.03 (4.02)
framework's ε∞: 5.64, over 63% of the weight

Polymorph F1 at 750 K: F1-1 52%, F1-14 26%, F1-4 21%. That is 2.6 effective orderings, and DFT moved 2.4% of the weight.
volume: 31.37 Å³/atom, spread 0.09 (31.38)
r²SCAN+rVV10 gap: 0.730 eV, spread 0.015 (0.730)
r²SCAN+rVV10 direct gap: 0.741 eV, spread 0.015 (0.741)
gap in the hybrid: 1.677 eV, spread 0.017 (1.677)
mean inverse hole mass: 0.99 per electron mass, spread 0.02 (0.99)
mean inverse electron mass: 4.04 per electron mass, spread 0.04 (4.03)
framework's ε∞: 5.64, over 52% of the weight

Polymorph F1 at 900 K: F1-1 44%, F1-14 36%, F1-4 19%, F1-27 1.2%. That is 2.8 effective orderings, and DFT moved 2.5% of the weight.
volume: 31.35 Å³/atom, spread 0.09 (31.35)
r²SCAN+rVV10 gap: 0.729 eV, spread 0.015 (0.729)
r²SCAN+rVV10 direct gap: 0.740 eV, spread 0.015 (0.740)
gap in the hybrid: 1.676 eV, spread 0.017 (1.676)
mean inverse hole mass: 0.99 per electron mass, spread 0.02 (0.99)
mean inverse electron mass: 4.04 per electron mass, spread 0.04 (4.04)
framework's ε∞: 5.64, over 44% of the weight

Polymorph F1 at 1050 K: F1-14 43%, F1-1 37%, F1-4 17%, F1-27 2.3%. That is 2.8 effective orderings, and DFT moved 2.4% of the weight.
volume: 31.33 Å³/atom, spread 0.10 (31.34)
r²SCAN+rVV10 gap: 0.728 eV, spread 0.015 (0.728)
r²SCAN+rVV10 direct gap: 0.739 eV, spread 0.015 (0.739)
gap in the hybrid: 1.675 eV, spread 0.017 (1.675)
mean inverse hole mass: 0.98 per electron mass, spread 0.02 (0.99)
mean inverse electron mass: 4.05 per electron mass, spread 0.05 (4.05)
framework's ε∞: 5.64, over 37% of the weight

Polymorph F1 at 1200 K: F1-14 48%, F1-1 32%, F1-4 16%, F1-27 3.7%. That is 2.7 effective orderings, and DFT moved 2.4% of the weight.
volume: 31.32 Å³/atom, spread 0.10 (31.32)
r²SCAN+rVV10 gap: 0.727 eV, spread 0.015 (0.726)
r²SCAN+rVV10 direct gap: 0.738 eV, spread 0.015 (0.738)
gap in the hybrid: 1.673 eV, spread 0.017 (1.673)
mean inverse hole mass: 0.98 per electron mass, spread 0.02 (0.98)
mean inverse electron mass: 4.06 per electron mass, spread 0.05 (4.06)
framework's ε∞: 5.64, over 32% of the weight

Polymorph F1 at 1500 K: F1-14 55%, F1-1 25%, F1-4 13%, F1-27 7.0%. That is 2.6 effective orderings, and DFT moved 2.3% of the weight.
volume: 31.30 Å³/atom, spread 0.10 (31.30)
r²SCAN+rVV10 gap: 0.724 eV, spread 0.016 (0.724)
r²SCAN+rVV10 direct gap: 0.736 eV, spread 0.016 (0.736)
gap in the hybrid: 1.671 eV, spread 0.018 (1.670)
mean inverse hole mass: 0.98 per electron mass, spread 0.02 (0.98)
mean inverse electron mass: 4.07 per electron mass, spread 0.06 (4.07)
framework's ε∞: 5.64, over 25% of the weight

Polymorph F1 at 1800 K: F1-14 58%, F1-1 21%, F1-4 11%, F1-27 10%. That is 2.5 effective orderings, and DFT moved 2.2% of the weight.
volume: 31.29 Å³/atom, spread 0.09 (31.29)
r²SCAN+rVV10 gap: 0.722 eV, spread 0.017 (0.722)
r²SCAN+rVV10 direct gap: 0.734 eV, spread 0.017 (0.734)
gap in the hybrid: 1.669 eV, spread 0.018 (1.668)
mean inverse hole mass: 0.98 per electron mass, spread 0.02 (0.98)
mean inverse electron mass: 4.08 per electron mass, spread 0.07 (4.08)
framework's ε∞: 5.64, over 21% of the weight

Polymorph F2 at 100 K: F2-1 66%, F2-4 34%. That is 1.8 effective orderings, and DFT moved 5.2% of the weight.
volume: 31.19 Å³/atom, spread 0.03 (31.19)
r²SCAN+rVV10 gap: 0.701 eV, spread 0.024 (0.699)
r²SCAN+rVV10 direct gap: 0.718 eV, spread 0.025 (0.715)
gap in the hybrid: 1.648 eV, spread 0.026 (1.645)
mean inverse hole mass: 1.02 per electron mass, spread 0.01 (1.02)
mean inverse electron mass: 4.10 per electron mass, spread 0.02 (4.11)

Polymorph F2 at 200 K: F2-4 55%, F2-1 44%. That is 2.0 effective orderings, and DFT moved 3.0% of the weight.
volume: 31.21 Å³/atom, spread 0.03 (31.21)
r²SCAN+rVV10 gap: 0.713 eV, spread 0.025 (0.711)
r²SCAN+rVV10 direct gap: 0.729 eV, spread 0.027 (0.728)
gap in the hybrid: 1.660 eV, spread 0.028 (1.659)
mean inverse hole mass: 1.03 per electron mass, spread 0.02 (1.03)
mean inverse electron mass: 4.09 per electron mass, spread 0.02 (4.09)

Polymorph F2 at 300 K: F2-4 63%, F2-1 36%. That is 1.9 effective orderings, and DFT moved 2.0% of the weight.
volume: 31.21 Å³/atom, spread 0.03 (31.21)
r²SCAN+rVV10 gap: 0.716 eV, spread 0.025 (0.715)
r²SCAN+rVV10 direct gap: 0.733 eV, spread 0.026 (0.732)
gap in the hybrid: 1.664 eV, spread 0.027 (1.663)
mean inverse hole mass: 1.03 per electron mass, spread 0.02 (1.03)
mean inverse electron mass: 4.09 per electron mass, spread 0.03 (4.09)

Polymorph F2 at 450 K: F2-4 65%, F2-1 30%, F2-15 5.2%. That is 1.9 effective orderings, and DFT moved 1.6% of the weight.
volume: 31.21 Å³/atom, spread 0.05 (31.21)
r²SCAN+rVV10 gap: 0.717 eV, spread 0.025 (0.717)
r²SCAN+rVV10 direct gap: 0.734 eV, spread 0.026 (0.734)
gap in the hybrid: 1.665 eV, spread 0.027 (1.665)
mean inverse hole mass: 1.03 per electron mass, spread 0.01 (1.03)
mean inverse electron mass: 4.09 per electron mass, spread 0.04 (4.09)

Polymorph F2 at 600 K: F2-4 61%, F2-1 24%, F2-15 14%. That is 2.2 effective orderings, and DFT moved 2.7% of the weight.
volume: 31.20 Å³/atom, spread 0.06 (31.20)
r²SCAN+rVV10 gap: 0.714 eV, spread 0.026 (0.715)
r²SCAN+rVV10 direct gap: 0.732 eV, spread 0.027 (0.732)
gap in the hybrid: 1.662 eV, spread 0.029 (1.663)
mean inverse hole mass: 1.03 per electron mass, spread 0.01 (1.03)
mean inverse electron mass: 4.10 per electron mass, spread 0.05 (4.10)

Polymorph F2 at 750 K: F2-4 55%, F2-15 24%, F2-1 20%, F2-39 1.2%. That is 2.5 effective orderings, and DFT moved 3.5% of the weight.
volume: 31.18 Å³/atom, spread 0.08 (31.18)
r²SCAN+rVV10 gap: 0.710 eV, spread 0.028 (0.712)
r²SCAN+rVV10 direct gap: 0.728 eV, spread 0.029 (0.729)
gap in the hybrid: 1.658 eV, spread 0.030 (1.659)
mean inverse hole mass: 1.03 per electron mass, spread 0.02 (1.03)
mean inverse electron mass: 4.12 per electron mass, spread 0.06 (4.11)

Polymorph F2 at 900 K: F2-4 48%, F2-15 33%, F2-1 16%, F2-39 2.5%. That is 2.7 effective orderings, and DFT moved 3.6% of the weight.
volume: 31.16 Å³/atom, spread 0.08 (31.17)
r²SCAN+rVV10 gap: 0.706 eV, spread 0.028 (0.707)
r²SCAN+rVV10 direct gap: 0.723 eV, spread 0.029 (0.725)
gap in the hybrid: 1.653 eV, spread 0.031 (1.655)
mean inverse hole mass: 1.03 per electron mass, spread 0.02 (1.03)
mean inverse electron mass: 4.13 per electron mass, spread 0.06 (4.12)

Polymorph F2 at 1050 K: F2-4 42%, F2-15 40%, F2-1 14%, F2-39 4.3%. That is 2.8 effective orderings, and DFT moved 3.4% of the weight.
volume: 31.15 Å³/atom, spread 0.09 (31.15)
r²SCAN+rVV10 gap: 0.702 eV, spread 0.028 (0.704)
r²SCAN+rVV10 direct gap: 0.720 eV, spread 0.029 (0.721)
gap in the hybrid: 1.649 eV, spread 0.031 (1.651)
mean inverse hole mass: 1.02 per electron mass, spread 0.02 (1.03)
mean inverse electron mass: 4.14 per electron mass, spread 0.07 (4.14)

Polymorph F2 at 1200 K: F2-15 45%, F2-4 37%, F2-1 12%, F2-39 6.4%. That is 2.8 effective orderings, and DFT moved 3.1% of the weight.
volume: 31.14 Å³/atom, spread 0.09 (31.14)
r²SCAN+rVV10 gap: 0.699 eV, spread 0.028 (0.701)
r²SCAN+rVV10 direct gap: 0.717 eV, spread 0.028 (0.718)
gap in the hybrid: 1.646 eV, spread 0.030 (1.647)
mean inverse hole mass: 1.02 per electron mass, spread 0.02 (1.02)
mean inverse electron mass: 4.15 per electron mass, spread 0.07 (4.15)

Polymorph F2 at 1500 K: F2-15 51%, F2-4 30%, F2-39 11%, F2-1 9.0%. That is 2.7 effective orderings, and DFT moved 2.4% of the weight.
volume: 31.12 Å³/atom, spread 0.08 (31.12)
r²SCAN+rVV10 gap: 0.695 eV, spread 0.026 (0.696)
r²SCAN+rVV10 direct gap: 0.713 eV, spread 0.026 (0.714)
gap in the hybrid: 1.641 eV, spread 0.029 (1.642)
mean inverse hole mass: 1.02 per electron mass, spread 0.02 (1.02)
mean inverse electron mass: 4.16 per electron mass, spread 0.07 (4.16)

Polymorph F2 at 1800 K: F2-15 53%, F2-4 25%, F2-39 15%, F2-1 7.2%. That is 2.7 effective orderings, and DFT moved 1.9% of the weight.
volume: 31.11 Å³/atom, spread 0.08 (31.11)
r²SCAN+rVV10 gap: 0.692 eV, spread 0.025 (0.693)
r²SCAN+rVV10 direct gap: 0.710 eV, spread 0.025 (0.711)
gap in the hybrid: 1.638 eV, spread 0.027 (1.639)
mean inverse hole mass: 1.02 per electron mass, spread 0.02 (1.02)
mean inverse electron mass: 4.18 per electron mass, spread 0.07 (4.17)

Polymorph F3 at 100 K: F3-1 100%. That is 1.0 effective orderings, and DFT moved 0.1% of the weight.
volume: 31.11 Å³/atom, spread 0.00 (31.11)
r²SCAN+rVV10 gap: 0.717 eV, spread 0.002 (0.717)
r²SCAN+rVV10 direct gap: 0.727 eV, spread 0.002 (0.727)
gap in the hybrid: 1.665 eV, spread 0.002 (1.665)
mean inverse hole mass: 1.03 per electron mass, spread 0.00 (1.03)
mean inverse electron mass: 4.06 per electron mass, spread 0.00 (4.06)

Polymorph F3 at 200 K: F3-1 98%, F3-5 1.9%. That is 1.0 effective orderings, and DFT moved 0.7% of the weight.
volume: 31.11 Å³/atom, spread 0.00 (31.11)
r²SCAN+rVV10 gap: 0.718 eV, spread 0.006 (0.718)
r²SCAN+rVV10 direct gap: 0.728 eV, spread 0.007 (0.727)
gap in the hybrid: 1.666 eV, spread 0.007 (1.666)
mean inverse hole mass: 1.03 per electron mass, spread 0.01 (1.03)
mean inverse electron mass: 4.06 per electron mass, spread 0.01 (4.06)

Polymorph F3 at 300 K: F3-1 93%, F3-5 4.3%, F3-17 2.4%. That is 1.1 effective orderings, and DFT moved 2.7% of the weight.
volume: 31.11 Å³/atom, spread 0.01 (31.11)
r²SCAN+rVV10 gap: 0.720 eV, spread 0.011 (0.719)
r²SCAN+rVV10 direct gap: 0.730 eV, spread 0.012 (0.728)
gap in the hybrid: 1.669 eV, spread 0.012 (1.667)
mean inverse hole mass: 1.03 per electron mass, spread 0.01 (1.03)
mean inverse electron mass: 4.06 per electron mass, spread 0.02 (4.07)

Polymorph F3 at 450 K: F3-1 82%, F3-17 11%, F3-5 6.6%. That is 1.4 effective orderings, and DFT moved 8.2% of the weight.
volume: 31.12 Å³/atom, spread 0.02 (31.11)
r²SCAN+rVV10 gap: 0.725 eV, spread 0.017 (0.722)
r²SCAN+rVV10 direct gap: 0.736 eV, spread 0.019 (0.731)
gap in the hybrid: 1.674 eV, spread 0.018 (1.670)
mean inverse hole mass: 1.04 per electron mass, spread 0.03 (1.03)
mean inverse electron mass: 4.06 per electron mass, spread 0.04 (4.06)

Polymorph F3 at 600 K: F3-1 69%, F3-17 24%, F3-5 7.4%. That is 1.9 effective orderings, and DFT moved 13% of the weight.
volume: 31.13 Å³/atom, spread 0.03 (31.12)
r²SCAN+rVV10 gap: 0.731 eV, spread 0.020 (0.725)
r²SCAN+rVV10 direct gap: 0.743 eV, spread 0.024 (0.736)
gap in the hybrid: 1.680 eV, spread 0.021 (1.674)
mean inverse hole mass: 1.05 per electron mass, spread 0.04 (1.04)
mean inverse electron mass: 4.05 per electron mass, spread 0.05 (4.06)

Polymorph F3 at 750 K: F3-1 57%, F3-17 35%, F3-5 7.3%. That is 2.2 effective orderings, and DFT moved 15% of the weight.
volume: 31.14 Å³/atom, spread 0.04 (31.12)
r²SCAN+rVV10 gap: 0.736 eV, spread 0.022 (0.730)
r²SCAN+rVV10 direct gap: 0.749 eV, spread 0.026 (0.741)
gap in the hybrid: 1.685 eV, spread 0.023 (1.679)
mean inverse hole mass: 1.06 per electron mass, spread 0.04 (1.05)
mean inverse electron mass: 4.03 per electron mass, spread 0.05 (4.05)

Polymorph F3 at 900 K: F3-1 48%, F3-17 44%, F3-5 6.8%, F3-42 1.7%. That is 2.4 effective orderings, and DFT moved 15% of the weight.
volume: 31.14 Å³/atom, spread 0.04 (31.13)
r²SCAN+rVV10 gap: 0.739 eV, spread 0.022 (0.734)
r²SCAN+rVV10 direct gap: 0.753 eV, spread 0.026 (0.746)
gap in the hybrid: 1.689 eV, spread 0.023 (1.683)
mean inverse hole mass: 1.07 per electron mass, spread 0.04 (1.06)
mean inverse electron mass: 4.03 per electron mass, spread 0.06 (4.04)

Polymorph F3 at 1050 K: F3-17 50%, F3-1 41%, F3-5 6.3%, F3-42 3.0%. That is 2.4 effective orderings, and DFT moved 13% of the weight.
volume: 31.15 Å³/atom, spread 0.04 (31.14)
r²SCAN+rVV10 gap: 0.742 eV, spread 0.022 (0.737)
r²SCAN+rVV10 direct gap: 0.756 eV, spread 0.026 (0.750)
gap in the hybrid: 1.691 eV, spread 0.023 (1.686)
mean inverse hole mass: 1.08 per electron mass, spread 0.04 (1.06)
mean inverse electron mass: 4.02 per electron mass, spread 0.06 (4.03)

Polymorph F3 at 1200 K: F3-17 54%, F3-1 36%, F3-5 5.9%, F3-42 4.5%. That is 2.4 effective orderings, and DFT moved 12% of the weight.
volume: 31.16 Å³/atom, spread 0.04 (31.15)
r²SCAN+rVV10 gap: 0.744 eV, spread 0.021 (0.739)
r²SCAN+rVV10 direct gap: 0.758 eV, spread 0.026 (0.753)
gap in the hybrid: 1.693 eV, spread 0.023 (1.688)
mean inverse hole mass: 1.08 per electron mass, spread 0.04 (1.07)
mean inverse electron mass: 4.02 per electron mass, spread 0.06 (4.03)

Polymorph F3 at 1500 K: F3-17 59%, F3-1 28%, F3-42 8.0%, F3-5 5.1%. That is 2.3 effective orderings, and DFT moved 9.4% of the weight.
volume: 31.16 Å³/atom, spread 0.04 (31.16)
r²SCAN+rVV10 gap: 0.745 eV, spread 0.021 (0.742)
r²SCAN+rVV10 direct gap: 0.761 eV, spread 0.025 (0.756)
gap in the hybrid: 1.695 eV, spread 0.022 (1.691)
mean inverse hole mass: 1.09 per electron mass, spread 0.04 (1.08)
mean inverse electron mass: 4.01 per electron mass, spread 0.06 (4.02)

Polymorph F3 at 1800 K: F3-17 60%, F3-1 24%, F3-42 12%, F3-5 4.5%. That is 2.3 effective orderings, and DFT moved 7.7% of the weight.
volume: 31.17 Å³/atom, spread 0.04 (31.17)
r²SCAN+rVV10 gap: 0.746 eV, spread 0.021 (0.743)
r²SCAN+rVV10 direct gap: 0.762 eV, spread 0.024 (0.758)
gap in the hybrid: 1.695 eV, spread 0.022 (1.692)
mean inverse hole mass: 1.09 per electron mass, spread 0.04 (1.08)
mean inverse electron mass: 4.01 per electron mass, spread 0.06 (4.02)

Polymorph S14 at 100 K, from its state S14 alone, its lowest in free energy:
volume: 31.13 Å³/atom
r²SCAN+rVV10 gap: 0.734 eV
r²SCAN+rVV10 direct gap: 0.740 eV
gap in the hybrid: 1.677 eV
mean inverse hole mass: 1.04 per electron mass
mean inverse electron mass: 3.96 per electron mass

Polymorph S14 at 200 K, from its state S14 alone, its lowest in free energy:
volume: 31.13 Å³/atom
r²SCAN+rVV10 gap: 0.734 eV
r²SCAN+rVV10 direct gap: 0.740 eV
gap in the hybrid: 1.677 eV
mean inverse hole mass: 1.04 per electron mass
mean inverse electron mass: 3.96 per electron mass

Polymorph S14 at 300 K, from its state S14 alone, its lowest in free energy:
volume: 31.13 Å³/atom
r²SCAN+rVV10 gap: 0.734 eV
r²SCAN+rVV10 direct gap: 0.740 eV
gap in the hybrid: 1.677 eV
mean inverse hole mass: 1.04 per electron mass
mean inverse electron mass: 3.96 per electron mass

Polymorph S14 at 450 K, from its state S14 alone, its lowest in free energy:
volume: 31.13 Å³/atom
r²SCAN+rVV10 gap: 0.734 eV
r²SCAN+rVV10 direct gap: 0.740 eV
gap in the hybrid: 1.677 eV
mean inverse hole mass: 1.04 per electron mass
mean inverse electron mass: 3.96 per electron mass

Polymorph S14 at 600 K, from its state S35 alone, its lowest in free energy:
volume: 31.26 Å³/atom
r²SCAN+rVV10 gap: 0.757 eV
r²SCAN+rVV10 direct gap: 0.771 eV
gap in the hybrid: 1.710 eV
mean inverse hole mass: 1.06 per electron mass
mean inverse electron mass: 3.99 per electron mass

Polymorph S14 at 750 K, from its state S35 alone, its lowest in free energy:
volume: 31.26 Å³/atom
r²SCAN+rVV10 gap: 0.757 eV
r²SCAN+rVV10 direct gap: 0.771 eV
gap in the hybrid: 1.710 eV
mean inverse hole mass: 1.06 per electron mass
mean inverse electron mass: 3.99 per electron mass

Polymorph S14 at 900 K, from its state S35 alone, its lowest in free energy:
volume: 31.26 Å³/atom
r²SCAN+rVV10 gap: 0.757 eV
r²SCAN+rVV10 direct gap: 0.771 eV
gap in the hybrid: 1.710 eV
mean inverse hole mass: 1.06 per electron mass
mean inverse electron mass: 3.99 per electron mass

Polymorph S14 at 1050 K, from its state S35 alone, its lowest in free energy:
volume: 31.26 Å³/atom
r²SCAN+rVV10 gap: 0.757 eV
r²SCAN+rVV10 direct gap: 0.771 eV
gap in the hybrid: 1.710 eV
mean inverse hole mass: 1.06 per electron mass
mean inverse electron mass: 3.99 per electron mass

Polymorph S14 at 1200 K, from its state S35 alone, its lowest in free energy:
volume: 31.26 Å³/atom
r²SCAN+rVV10 gap: 0.757 eV
r²SCAN+rVV10 direct gap: 0.771 eV
gap in the hybrid: 1.710 eV
mean inverse hole mass: 1.06 per electron mass
mean inverse electron mass: 3.99 per electron mass

Polymorph S14 at 1500 K, from its state S35 alone, its lowest in free energy:
volume: 31.26 Å³/atom
r²SCAN+rVV10 gap: 0.757 eV
r²SCAN+rVV10 direct gap: 0.771 eV
gap in the hybrid: 1.710 eV
mean inverse hole mass: 1.06 per electron mass
mean inverse electron mass: 3.99 per electron mass

Polymorph S14 at 1800 K, from its state S35 alone, its lowest in free energy:
volume: 31.26 Å³/atom
r²SCAN+rVV10 gap: 0.757 eV
r²SCAN+rVV10 direct gap: 0.771 eV
gap in the hybrid: 1.710 eV
mean inverse hole mass: 1.06 per electron mass
mean inverse electron mass: 3.99 per electron mass

Polymorph S19, which is taken as one ordered structure:
volume: 31.28 Å³/atom
r²SCAN+rVV10 gap: 0.730 eV
r²SCAN+rVV10 direct gap: 0.738 eV
gap in the hybrid: 1.665 eV
mean inverse hole mass: 0.66 per electron mass
mean inverse electron mass: 3.80 per electron mass

Polymorph S23, which is taken as one ordered structure:
volume: 31.05 Å³/atom
r²SCAN+rVV10 gap: 0.756 eV
r²SCAN+rVV10 direct gap: 0.759 eV
gap in the hybrid: 1.696 eV
mean inverse hole mass: 1.10 per electron mass
mean inverse electron mass: 3.96 per electron mass

Polymorph S33, which is taken as one ordered structure:
volume: 31.25 Å³/atom
r²SCAN+rVV10 gap: 0.782 eV
r²SCAN+rVV10 direct gap: 0.791 eV
gap in the hybrid: 1.735 eV
mean inverse hole mass: 1.08 per electron mass
mean inverse electron mass: 3.95 per electron mass

Polymorph S38 at 100 K, from its state S38 alone, its lowest in free energy:
volume: 31.08 Å³/atom
r²SCAN+rVV10 gap: 0.653 eV
r²SCAN+rVV10 direct gap: 0.671 eV
gap in the hybrid: 1.585 eV
mean inverse hole mass: 0.78 per electron mass
mean inverse electron mass: 3.87 per electron mass

Polymorph S38 at 200 K, from its state S38 alone, its lowest in free energy:
volume: 31.08 Å³/atom
r²SCAN+rVV10 gap: 0.653 eV
r²SCAN+rVV10 direct gap: 0.671 eV
gap in the hybrid: 1.585 eV
mean inverse hole mass: 0.78 per electron mass
mean inverse electron mass: 3.87 per electron mass

Polymorph S38 at 300 K, from its state S38 alone, its lowest in free energy:
volume: 31.08 Å³/atom
r²SCAN+rVV10 gap: 0.653 eV
r²SCAN+rVV10 direct gap: 0.671 eV
gap in the hybrid: 1.585 eV
mean inverse hole mass: 0.78 per electron mass
mean inverse electron mass: 3.87 per electron mass

Polymorph S38 at 450 K, from its state S38 alone, its lowest in free energy:
volume: 31.08 Å³/atom
r²SCAN+rVV10 gap: 0.653 eV
r²SCAN+rVV10 direct gap: 0.671 eV
gap in the hybrid: 1.585 eV
mean inverse hole mass: 0.78 per electron mass
mean inverse electron mass: 3.87 per electron mass

Polymorph S38 at 600 K, from its state S38 alone, its lowest in free energy:
volume: 31.08 Å³/atom
r²SCAN+rVV10 gap: 0.653 eV
r²SCAN+rVV10 direct gap: 0.671 eV
gap in the hybrid: 1.585 eV
mean inverse hole mass: 0.78 per electron mass
mean inverse electron mass: 3.87 per electron mass

Polymorph S38 at 750 K, from its state S93 alone, its lowest in free energy:
volume: 31.03 Å³/atom
r²SCAN+rVV10 gap: 0.655 eV
r²SCAN+rVV10 direct gap: 0.670 eV
gap in the hybrid: 1.582 eV
mean inverse hole mass: 0.82 per electron mass
mean inverse electron mass: 3.85 per electron mass

Polymorph S38 at 900 K, from its state S93 alone, its lowest in free energy:
volume: 31.03 Å³/atom
r²SCAN+rVV10 gap: 0.655 eV
r²SCAN+rVV10 direct gap: 0.670 eV
gap in the hybrid: 1.582 eV
mean inverse hole mass: 0.82 per electron mass
mean inverse electron mass: 3.85 per electron mass

Polymorph S38 at 1050 K, from its state S93 alone, its lowest in free energy:
volume: 31.03 Å³/atom
r²SCAN+rVV10 gap: 0.655 eV
r²SCAN+rVV10 direct gap: 0.670 eV
gap in the hybrid: 1.582 eV
mean inverse hole mass: 0.82 per electron mass
mean inverse electron mass: 3.85 per electron mass

Polymorph S38 at 1200 K, from its state S93 alone, its lowest in free energy:
volume: 31.03 Å³/atom
r²SCAN+rVV10 gap: 0.655 eV
r²SCAN+rVV10 direct gap: 0.670 eV
gap in the hybrid: 1.582 eV
mean inverse hole mass: 0.82 per electron mass
mean inverse electron mass: 3.85 per electron mass

Polymorph S38 at 1500 K, from its state S93 alone, its lowest in free energy:
volume: 31.03 Å³/atom
r²SCAN+rVV10 gap: 0.655 eV
r²SCAN+rVV10 direct gap: 0.670 eV
gap in the hybrid: 1.582 eV
mean inverse hole mass: 0.82 per electron mass
mean inverse electron mass: 3.85 per electron mass

Polymorph S38 at 1800 K, from its state S93 alone, its lowest in free energy:
volume: 31.03 Å³/atom
r²SCAN+rVV10 gap: 0.655 eV
r²SCAN+rVV10 direct gap: 0.670 eV
gap in the hybrid: 1.582 eV
mean inverse hole mass: 0.82 per electron mass
mean inverse electron mass: 3.85 per electron mass

Polymorph S556, which is taken as one ordered structure:
volume: 26.64 Å³/atom
r²SCAN+rVV10 gap: 1.167 eV
r²SCAN+rVV10 direct gap: 1.247 eV
gap in the hybrid: 2.081 eV
mean inverse hole mass: 1.00 per electron mass
mean inverse electron mass: 1.47 per electron mass

Polymorph S972, which is taken as one ordered structure:
volume: 26.68 Å³/atom
r²SCAN+rVV10 gap: 1.141 eV
r²SCAN+rVV10 direct gap: 1.162 eV
gap in the hybrid: 2.083 eV
mean inverse hole mass: 1.19 per electron mass
mean inverse electron mass: 1.73 per electron mass

Polymorph S790, which is taken as one ordered structure:
volume: 30.65 Å³/atom
r²SCAN+rVV10 gap: 0.623 eV
r²SCAN+rVV10 direct gap: 0.623 eV
gap in the hybrid: 1.527 eV
mean inverse hole mass: 1.81 per electron mass
mean inverse electron mass: 4.49 per electron mass

Polymorph S648, which is taken as one ordered structure:
volume: 30.62 Å³/atom
r²SCAN+rVV10 gap: 0.614 eV
r²SCAN+rVV10 direct gap: 0.614 eV
gap in the hybrid: 1.519 eV
mean inverse hole mass: 1.82 per electron mass
mean inverse electron mass: 4.58 per electron mass

Polymorph S779, which is taken as one ordered structure:
volume: 30.49 Å³/atom
r²SCAN+rVV10 gap: 0.529 eV
r²SCAN+rVV10 direct gap: 0.529 eV
gap in the hybrid: 1.405 eV
mean inverse hole mass: 2.03 per electron mass
mean inverse electron mass: 4.26 per electron mass

Polymorph S898, which is taken as one ordered structure:
volume: 30.92 Å³/atom
r²SCAN+rVV10 gap: 0.678 eV
r²SCAN+rVV10 direct gap: 0.678 eV
gap in the hybrid: 1.588 eV
mean inverse hole mass: 1.68 per electron mass
mean inverse electron mass: 4.29 per electron mass

Polymorph S800, which is taken as one ordered structure:
volume: 30.42 Å³/atom
r²SCAN+rVV10 gap: 0.447 eV
r²SCAN+rVV10 direct gap: 0.447 eV
gap in the hybrid: 1.326 eV
mean inverse hole mass: 2.04 per electron mass
mean inverse electron mass: 5.13 per electron mass

Polymorph S915, which is taken as one ordered structure, from its state S925:
volume: 30.66 Å³/atom
r²SCAN+rVV10 gap: 0.610 eV
r²SCAN+rVV10 direct gap: 0.610 eV
gap in the hybrid: 1.523 eV
mean inverse hole mass: 1.97 per electron mass
mean inverse electron mass: 3.97 per electron mass

The average r²SCAN+rVV10 gap of polymorph F1 at 300 K, as each ordering's share times its value:
F1-1: 0.8447 × 0.724 = 0.6111
F1-4: 0.1478 × 0.758 = 0.1120
F1-14: 0.0075 × 0.722 = 0.0054
The sum is 0.7286 over shares of 1.0000, which gives 0.729 eV.

The average r²SCAN+rVV10 gap of polymorph F1 at 900 K, as each ordering's share times its value:
F1-1: 0.4403 × 0.724 = 0.3186
F1-14: 0.3582 × 0.722 = 0.2585
F1-4: 0.1899 × 0.758 = 0.1439
F1-27: 0.0116 × 0.686 = 0.0079
The sum is 0.7289 over shares of 1.0000, which gives 0.729 eV.

The average r²SCAN+rVV10 gap of polymorph F2 at 300 K, as each ordering's share times its value:
F2-4: 0.6304 × 0.735 = 0.4635
F2-1: 0.3630 × 0.684 = 0.2483
F2-15: 0.0067 × 0.676 = 0.0045
The sum is 0.7163 over shares of 1.0001, which gives 0.716 eV.

The average r²SCAN+rVV10 gap of polymorph F2 at 900 K, as each ordering's share times its value:
F2-4: 0.4795 × 0.735 = 0.3525
F2-15: 0.3302 × 0.676 = 0.2233
F2-1: 0.1650 × 0.684 = 0.1129
F2-39: 0.0253 × 0.680 = 0.0172
The sum is 0.7059 over shares of 1.0000, which gives 0.706 eV.

The average r²SCAN+rVV10 gap of polymorph F3 at 300 K, as each ordering's share times its value:
F3-1: 0.9331 × 0.717 = 0.6692
F3-5: 0.0428 × 0.761 = 0.0325
F3-17: 0.0242 × 0.761 = 0.0184
The sum is 0.7201 over shares of 1.0000, which gives 0.720 eV.

The average r²SCAN+rVV10 gap of polymorph F3 at 900 K, as each ordering's share times its value:
F3-1: 0.4782 × 0.717 = 0.3430
F3-17: 0.4371 × 0.761 = 0.3327
F3-5: 0.0683 × 0.761 = 0.0519
F3-42: 0.0165 × 0.719 = 0.0119
The sum is 0.7395 over shares of 1.0001, which gives 0.739 eV.

The mean density of states of polymorph F1 at 300 K, per eV and atom, every 0.2 eV from -8 eV, with each ordering's valence top or Fermi level at 0:
0.15 0.19 0.32 0.26 0.30 0.11 0.01 0.00 0.00 0.00 0.00 0.00 0.00 0.00 0.00 0.02 0.16 0.47 0.62 0.54 0.60 0.69 0.82 0.84 0.74 0.84 0.80 0.62 0.55 0.67 0.81 0.87 0.93 0.95 1.03 1.09 0.92 0.54 0.40 0.26 0.09 0.01 0.00 0.01 0.02 0.04 0.07 0.11 0.18 0.32 0.29 0.30 0.27 0.41 0.88 0.92 1.57 1.68 0.78 0.75 0.81

The mean density of states of polymorph F1 at 900 K, per eV and atom, every 0.2 eV from -8 eV, with each ordering's valence top or Fermi level at 0:
0.16 0.17 0.32 0.26 0.30 0.13 0.01 0.00 0.00 0.00 0.00 0.00 0.00 0.00 0.00 0.02 0.15 0.44 0.62 0.53 0.60 0.70 0.82 0.84 0.74 0.84 0.79 0.64 0.55 0.65 0.81 0.88 0.93 0.94 1.00 1.07 0.94 0.58 0.41 0.29 0.10 0.01 0.00 0.01 0.02 0.03 0.07 0.10 0.18 0.30 0.29 0.29 0.28 0.42 0.91 0.83 1.42 1.83 0.80 0.74 0.82

The mean density of states of polymorph F2 at 300 K, per eV and atom, every 0.2 eV from -8 eV, with each ordering's valence top or Fermi level at 0:
0.15 0.18 0.33 0.26 0.30 0.12 0.01 0.00 0.00 0.00 0.00 0.00 0.00 0.00 0.00 0.02 0.16 0.47 0.62 0.55 0.59 0.72 0.89 0.81 0.70 0.77 0.83 0.62 0.58 0.67 0.81 0.88 0.92 0.91 0.98 1.04 0.93 0.61 0.42 0.27 0.09 0.01 0.00 0.01 0.02 0.03 0.08 0.11 0.18 0.30 0.28 0.32 0.28 0.60 1.00 0.59 1.40 1.85 0.78 0.74 0.79 0.67

The mean density of states of polymorph F2 at 900 K, per eV and atom, every 0.2 eV from -8 eV, with each ordering's valence top or Fermi level at 0:
0.16 0.17 0.33 0.25 0.30 0.13 0.01 0.00 0.00 0.00 0.00 0.00 0.00 0.00 0.00 0.02 0.15 0.45 0.62 0.55 0.58 0.72 0.89 0.80 0.71 0.77 0.83 0.64 0.57 0.65 0.81 0.89 0.93 0.91 0.97 1.02 0.93 0.64 0.42 0.30 0.11 0.01 0.00 0.01 0.02 0.03 0.07 0.11 0.18 0.29 0.28 0.32 0.30 0.68 0.94 0.56 1.35 1.89 0.78 0.73 0.80 0.68

The mean density of states of polymorph F3 at 300 K, per eV and atom, every 0.2 eV from -8 eV, with each ordering's valence top or Fermi level at 0:
0.14 0.19 0.32 0.26 0.29 0.12 0.01 0.00 0.00 0.00 0.00 0.00 0.00 0.00 0.00 0.02 0.18 0.50 0.58 0.49 0.59 0.70 0.73 0.82 0.73 0.86 0.77 0.64 0.58 0.77 0.86 0.88 0.91 0.93 1.01 1.07 0.92 0.59 0.39 0.27 0.08 0.01 0.00 0.01 0.02 0.03 0.07 0.11 0.17 0.31 0.29 0.31 0.25 0.42 0.90 1.02 1.64 1.48 0.82 0.73 0.81 0.67

The mean density of states of polymorph F3 at 900 K, per eV and atom, every 0.2 eV from -8 eV, with each ordering's valence top or Fermi level at 0:
0.16 0.17 0.32 0.26 0.29 0.16 0.02 0.00 0.00 0.00 0.00 0.00 0.00 0.00 0.00 0.01 0.14 0.43 0.59 0.49 0.54 0.70 0.71 0.78 0.78 0.85 0.78 0.65 0.60 0.74 0.88 0.90 0.90 0.95 0.98 1.03 0.95 0.66 0.44 0.30 0.09 0.01 0.00 0.01 0.02 0.03 0.07 0.10 0.17 0.28 0.30 0.31 0.26 0.36 0.70 0.99 1.52 1.74 0.86 0.72 0.80 0.68

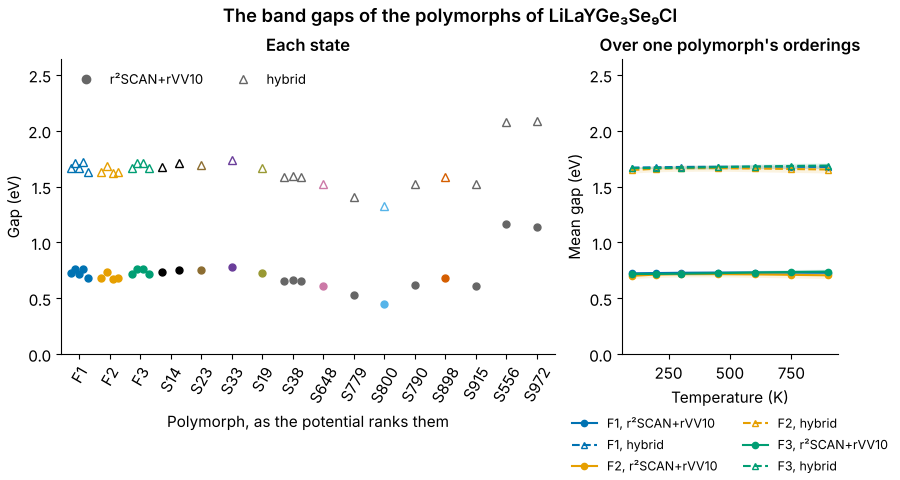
Left, the gaps of each polymorph's states that have DFT, with the hybrid's as triangles; in r²SCAN+rVV10 F1 has 0.69 to 0.77 eV, counting the cell that began quasirandom. Right, each polymorph with shared sites averaged over its own static orderings alone, with their spread shaded. In r²SCAN+rVV10 F1 has 0.73 eV at 300 K and 0.73 at 900 K; F2 has 0.72 eV at 300 K and 0.71 at 900 K; F3 has 0.72 eV at 300 K and 0.74 at 900 K.

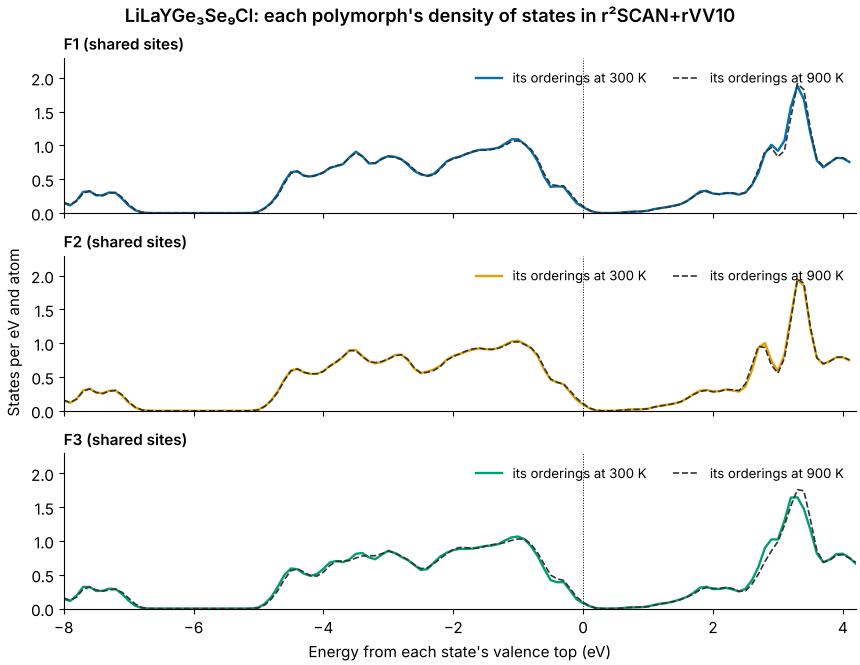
The density of states of F1, F2 and F3, the lowest 3 polymorphs in the potential at 300 K that have DFT. F1, F2 and F3 are each averaged over its own static orderings, as weighted at 300 and 900 K. Each state's valence top is put at 0, and each is smeared by 0.1 eV.
